# Fermi surface and conduction: Sc5Sb2H21, polymorph S11

The bands are VASP's, in r²SCAN, with a Hubbard U where the polymorph has one.

The nominal charges in Sc5Sb2H21 are Sc +3, Sb +3 and H -1.

## Fermi surface and conduction of Sc5Sb2H21 (S11)

The values are those of state S11, which stands for the polymorph.

The cell, in Å, is the one relaxed in r²SCAN+rVV10, with 56 atoms. Tensors are in its Cartesian frame.

```
    5.9518    -0.0001    -0.0212
   -0.0019     6.5513     0.0034
   -0.6399    -1.6883    16.7833
```

The density was found in r²SCAN without spin polarisation or U, in VASP, with plane waves to 500 eV on a 6×5×2 mesh. The levels were then calculated on a 12×10×4 mesh, at 244 distinct points, and BoltzTraP2's Fourier series carried them to an 81×75×33 one. All that took 9674 s on 16 CPUs (AMD EPYC). These are the levels of the 6 bands that come nearest to the Fermi level, in eV from VASP's value of it, at the 120 points where one is nearest.

| k | Band 106 | Band 107 | Band 108 | Band 109 | Band 110 | Band 111 |
| --- | --- | --- | --- | --- | --- | --- |
| (0.333, 0.4, 0) | −1.158 | 0.005 | 0.294 | 0.307 | 0.634 | 0.666 |
| (0.333, 0.4, 0.25) | −1.157 | 0.005 | 0.294 | 0.308 | 0.635 | 0.666 |
| (−0.333, −0.4, 0.25) | −1.158 | 0.005 | 0.294 | 0.307 | 0.635 | 0.666 |
| (−0.333, 0.4, 0) | −1.157 | 0.006 | 0.293 | 0.308 | 0.633 | 0.666 |
| (−0.333, 0.4, 0.25) | −1.157 | 0.006 | 0.293 | 0.308 | 0.635 | 0.666 |
| (0.333, −0.4, 0.25) | −1.157 | 0.006 | 0.293 | 0.309 | 0.632 | 0.666 |
| (0.333, 0.4, 0.5) | −1.157 | 0.006 | 0.295 | 0.308 | 0.637 | 0.666 |
| (−0.333, 0.4, 0.5) | −1.157 | 0.007 | 0.294 | 0.309 | 0.634 | 0.666 |
| (0.417, 0.4, 0) | −1.218 | 0.013 | 0.485 | 0.521 | 0.655 | 0.721 |
| (−0.417, −0.4, 0.25) | −1.218 | 0.013 | 0.485 | 0.520 | 0.655 | 0.722 |
| (−0.417, 0.4, 0) | −1.218 | 0.014 | 0.483 | 0.521 | 0.655 | 0.721 |
| (0.417, 0.4, 0.25) | −1.218 | 0.014 | 0.485 | 0.521 | 0.655 | 0.722 |
| (−0.417, 0.4, 0.25) | −1.217 | 0.014 | 0.483 | 0.522 | 0.655 | 0.723 |
| (0.417, −0.4, 0.25) | −1.218 | 0.014 | 0.483 | 0.522 | 0.655 | 0.720 |
| (0.417, 0.4, 0.5) | −1.218 | 0.014 | 0.485 | 0.521 | 0.655 | 0.723 |
| (−0.417, 0.4, 0.5) | −1.217 | 0.015 | 0.484 | 0.522 | 0.654 | 0.723 |
| (0.5, 0.4, 0) | −1.212 | 0.016 | 0.554 | 0.640 | 0.658 | 0.766 |
| (0.5, 0.4, 0.25) | −1.212 | 0.016 | 0.554 | 0.641 | 0.658 | 0.768 |
| (0.5, −0.4, 0.25) | −1.212 | 0.016 | 0.554 | 0.640 | 0.658 | 0.766 |
| (0.5, 0.4, 0.5) | −1.212 | 0.017 | 0.554 | 0.641 | 0.658 | 0.768 |
| (0.25, 0.4, 0) | −1.120 | −0.018 | 0.075 | 0.132 | 0.551 | 0.632 |
| (0.25, 0.4, 0.25) | −1.120 | −0.018 | 0.075 | 0.133 | 0.552 | 0.632 |
| (−0.25, 0.4, 0.25) | −1.120 | −0.018 | 0.075 | 0.135 | 0.549 | 0.635 |
| (−0.25, −0.4, 0.25) | −1.120 | −0.018 | 0.076 | 0.133 | 0.552 | 0.632 |
| (0.25, 0.4, 0.5) | −1.120 | −0.018 | 0.076 | 0.134 | 0.552 | 0.632 |
| (−0.25, 0.4, 0.5) | −1.120 | −0.018 | 0.076 | 0.136 | 0.549 | 0.635 |
| (−0.25, 0.4, 0) | −1.120 | −0.019 | 0.075 | 0.135 | 0.548 | 0.635 |
| (0.25, −0.4, 0.25) | −1.120 | −0.019 | 0.075 | 0.136 | 0.547 | 0.635 |
| (0, 0.1, 0) | 0.033 | 0.398 | 0.414 | 0.693 | 0.807 | 0.875 |
| (0, 0.1, 0.25) | 0.033 | 0.398 | 0.415 | 0.694 | 0.806 | 0.874 |
| (0, −0.1, 0.25) | 0.033 | 0.398 | 0.415 | 0.693 | 0.806 | 0.874 |
| (0, 0.1, 0.5) | 0.033 | 0.398 | 0.415 | 0.694 | 0.806 | 0.874 |
| (0, 0.4, 0) | −1.168 | −0.271 | −0.122 | 0.038 | 0.413 | 0.422 |
| (0, 0.4, 0.25) | −1.168 | −0.271 | −0.122 | 0.039 | 0.413 | 0.421 |
| (0, −0.4, 0.25) | −1.168 | −0.271 | −0.123 | 0.039 | 0.413 | 0.421 |
| (0, 0.4, 0.5) | −1.168 | −0.271 | −0.123 | 0.040 | 0.413 | 0.421 |
| (0.083, 0.4, 0) | −1.153 | −0.231 | −0.113 | 0.042 | 0.429 | 0.453 |
| (0.083, 0.4, 0.25) | −1.153 | −0.230 | −0.113 | 0.043 | 0.429 | 0.453 |
| (−0.083, −0.4, 0.25) | −1.153 | −0.230 | −0.113 | 0.043 | 0.429 | 0.453 |
| (0.083, 0.4, 0.5) | −1.153 | −0.230 | −0.113 | 0.044 | 0.429 | 0.452 |
| (−0.083, 0.4, 0) | −1.153 | −0.231 | −0.114 | 0.045 | 0.427 | 0.454 |
| (−0.083, 0.4, 0.25) | −1.153 | −0.230 | −0.114 | 0.045 | 0.427 | 0.454 |
| (0.083, −0.4, 0.25) | −1.153 | −0.230 | −0.115 | 0.046 | 0.427 | 0.454 |
| (−0.083, 0.4, 0.5) | −1.153 | −0.230 | −0.114 | 0.046 | 0.427 | 0.454 |
| (0.167, 0.3, 0) | −0.368 | −0.049 | 0.141 | 0.449 | 0.523 | 0.600 |
| (−0.167, 0.3, 0) | −0.367 | −0.049 | 0.140 | 0.448 | 0.526 | 0.601 |
| (0.167, 0.3, 0.25) | −0.367 | −0.049 | 0.141 | 0.450 | 0.524 | 0.601 |
| (−0.167, 0.3, 0.25) | −0.367 | −0.049 | 0.141 | 0.449 | 0.526 | 0.600 |
| (0.167, −0.3, 0.25) | −0.367 | −0.049 | 0.140 | 0.448 | 0.525 | 0.601 |
| (−0.167, −0.3, 0.25) | −0.368 | −0.049 | 0.141 | 0.449 | 0.523 | 0.600 |
| (0.167, 0.3, 0.5) | −0.367 | −0.049 | 0.141 | 0.450 | 0.523 | 0.601 |
| (−0.167, 0.3, 0.5) | −0.367 | −0.049 | 0.141 | 0.450 | 0.525 | 0.601 |
| (0.167, 0.2, 0) | 0.054 | 0.226 | 0.337 | 0.485 | 0.519 | 0.812 |
| (0.167, 0.2, 0.25) | 0.054 | 0.226 | 0.337 | 0.486 | 0.521 | 0.812 |
| (−0.167, −0.2, 0.25) | 0.054 | 0.226 | 0.337 | 0.485 | 0.520 | 0.811 |
| (0.167, 0.2, 0.5) | 0.054 | 0.227 | 0.337 | 0.486 | 0.521 | 0.812 |
| (−0.167, 0.2, 0) | 0.055 | 0.226 | 0.339 | 0.487 | 0.515 | 0.815 |
| (−0.167, 0.2, 0.25) | 0.055 | 0.226 | 0.339 | 0.487 | 0.516 | 0.814 |
| (0.167, −0.2, 0.25) | 0.055 | 0.226 | 0.339 | 0.487 | 0.516 | 0.816 |
| (−0.167, 0.2, 0.5) | 0.055 | 0.226 | 0.339 | 0.487 | 0.517 | 0.815 |
| (0.083, 0.2, 0) | −0.057 | 0.266 | 0.409 | 0.425 | 0.540 | 0.778 |
| (−0.083, 0.2, 0) | −0.057 | 0.266 | 0.410 | 0.426 | 0.536 | 0.781 |
| (0.083, 0.2, 0.25) | −0.057 | 0.267 | 0.409 | 0.425 | 0.540 | 0.778 |
| (−0.083, 0.2, 0.25) | −0.057 | 0.267 | 0.410 | 0.426 | 0.536 | 0.781 |
| (0.083, −0.2, 0.25) | −0.057 | 0.266 | 0.410 | 0.426 | 0.536 | 0.782 |
| (−0.083, −0.2, 0.25) | −0.057 | 0.267 | 0.409 | 0.425 | 0.540 | 0.777 |
| (0.083, 0.2, 0.5) | −0.057 | 0.267 | 0.409 | 0.425 | 0.541 | 0.778 |
| (−0.083, 0.2, 0.5) | −0.057 | 0.267 | 0.410 | 0.426 | 0.537 | 0.782 |
| (0.167, 0.4, 0) | −1.126 | −0.112 | −0.073 | 0.060 | 0.478 | 0.537 |
| (0.25, 0.5, 0) | −0.735 | −0.648 | 0.060 | 0.070 | 0.592 | 0.602 |
| (0.167, 0.4, 0.25) | −1.126 | −0.111 | −0.073 | 0.061 | 0.478 | 0.537 |
| (0.25, 0.5, 0.25) | −0.735 | −0.648 | 0.061 | 0.070 | 0.592 | 0.602 |
| (−0.25, 0.5, 0.25) | −0.735 | −0.648 | 0.061 | 0.069 | 0.593 | 0.602 |
| (−0.167, −0.4, 0.25) | −1.126 | −0.111 | −0.073 | 0.061 | 0.478 | 0.537 |
| (0.167, 0.4, 0.5) | −1.126 | −0.111 | −0.073 | 0.062 | 0.478 | 0.537 |
| (0.25, 0.5, 0.5) | −0.735 | −0.648 | 0.062 | 0.070 | 0.593 | 0.602 |
| (0.083, 0.1, 0) | 0.065 | 0.405 | 0.418 | 0.581 | 0.807 | 0.899 |
| (−0.083, 0.1, 0) | 0.065 | 0.405 | 0.419 | 0.581 | 0.807 | 0.898 |
| (−0.167, 0.4, 0) | −1.126 | −0.112 | −0.075 | 0.065 | 0.475 | 0.540 |
| (0.083, 0.1, 0.25) | 0.065 | 0.406 | 0.419 | 0.581 | 0.807 | 0.898 |
| (−0.083, 0.1, 0.25) | 0.065 | 0.405 | 0.419 | 0.581 | 0.807 | 0.898 |
| (−0.167, 0.4, 0.25) | −1.126 | −0.111 | −0.075 | 0.065 | 0.475 | 0.540 |
| (0.083, −0.1, 0.25) | 0.065 | 0.405 | 0.419 | 0.581 | 0.807 | 0.899 |
| (−0.083, −0.1, 0.25) | 0.065 | 0.406 | 0.418 | 0.581 | 0.807 | 0.899 |
| (0.083, 0.1, 0.5) | 0.065 | 0.406 | 0.418 | 0.582 | 0.807 | 0.899 |
| (−0.083, 0.1, 0.5) | 0.065 | 0.406 | 0.419 | 0.581 | 0.807 | 0.898 |
| (0.167, −0.4, 0.25) | −1.126 | −0.111 | −0.075 | 0.066 | 0.474 | 0.539 |
| (−0.167, 0.4, 0.5) | −1.126 | −0.111 | −0.075 | 0.066 | 0.475 | 0.539 |
| (0.5, 0.2, 0) | 0.087 | 0.460 | 0.525 | 0.565 | 0.662 | 0.854 |
| (0.5, −0.2, 0.25) | 0.087 | 0.459 | 0.525 | 0.566 | 0.662 | 0.854 |
| (0.5, 0.2, 0.25) | 0.088 | 0.460 | 0.525 | 0.567 | 0.663 | 0.854 |
| (0.5, 0.2, 0.5) | 0.088 | 0.460 | 0.525 | 0.568 | 0.663 | 0.854 |
| (0, 0, 0) | 0.090 | 0.411 | 0.415 | 0.674 | 0.879 | 0.890 |
| (0, 0, 0.25) | 0.090 | 0.411 | 0.415 | 0.674 | 0.879 | 0.889 |
| (0, 0, 0.5) | 0.090 | 0.411 | 0.415 | 0.675 | 0.879 | 0.888 |
| (0.167, 0.5, 0) | −0.752 | −0.666 | −0.102 | −0.093 | 0.500 | 0.509 |
| (0.167, 0.5, 0.25) | −0.751 | −0.666 | −0.102 | −0.093 | 0.500 | 0.508 |
| (−0.167, 0.5, 0.25) | −0.751 | −0.666 | −0.101 | −0.093 | 0.501 | 0.508 |
| (0.167, 0.5, 0.5) | −0.751 | −0.666 | −0.101 | −0.093 | 0.500 | 0.508 |
| (0, 0.2, 0) | −0.098 | 0.279 | 0.399 | 0.461 | 0.569 | 0.743 |
| (0, 0.2, 0.25) | −0.098 | 0.279 | 0.399 | 0.461 | 0.569 | 0.744 |
| (0, −0.2, 0.25) | −0.098 | 0.279 | 0.399 | 0.461 | 0.569 | 0.743 |
| (0, 0.2, 0.5) | −0.098 | 0.280 | 0.399 | 0.461 | 0.569 | 0.744 |
| (0.417, 0.2, 0) | 0.110 | 0.447 | 0.486 | 0.520 | 0.626 | 0.828 |
| (−0.417, 0.2, 0) | 0.110 | 0.446 | 0.487 | 0.521 | 0.626 | 0.828 |
| (0.417, 0.2, 0.25) | 0.110 | 0.447 | 0.488 | 0.520 | 0.628 | 0.828 |
| (0.417, −0.2, 0.25) | 0.110 | 0.446 | 0.489 | 0.521 | 0.627 | 0.828 |
| (−0.417, −0.2, 0.25) | 0.110 | 0.447 | 0.486 | 0.520 | 0.628 | 0.828 |
| (−0.417, 0.2, 0.25) | 0.111 | 0.446 | 0.488 | 0.521 | 0.629 | 0.828 |
| (0.417, 0.2, 0.5) | 0.111 | 0.447 | 0.488 | 0.520 | 0.629 | 0.828 |
| (−0.417, 0.2, 0.5) | 0.111 | 0.446 | 0.491 | 0.521 | 0.629 | 0.828 |
| (0.083, 0, 0) | 0.117 | 0.408 | 0.427 | 0.598 | 0.875 | 0.884 |
| (0.083, 0, 0.25) | 0.117 | 0.409 | 0.427 | 0.598 | 0.874 | 0.884 |
| (−0.083, 0, 0.25) | 0.117 | 0.409 | 0.427 | 0.598 | 0.875 | 0.883 |
| (0.083, 0, 0.5) | 0.117 | 0.410 | 0.427 | 0.599 | 0.874 | 0.883 |
| (0.25, 0.3, 0) | −0.384 | 0.131 | 0.181 | 0.499 | 0.593 | 0.596 |
| (−0.25, 0.3, 0) | −0.383 | 0.131 | 0.182 | 0.501 | 0.592 | 0.597 |
| (0.25, 0.3, 0.25) | −0.383 | 0.131 | 0.182 | 0.500 | 0.594 | 0.597 |
| (−0.25, 0.3, 0.25) | −0.383 | 0.131 | 0.182 | 0.503 | 0.592 | 0.597 |
| (0.25, −0.3, 0.25) | −0.383 | 0.131 | 0.182 | 0.501 | 0.593 | 0.597 |

For the density VASP printed:

```
       N       E                     dE             d eps       ncg     rms          rms(c)
DAV:   1    -0.406625994375E+03   -0.40663E+03   -0.59562E+00 19976   0.197E+01    0.254E+00
DAV:   2    -0.406492645033E+03    0.13335E+00   -0.27740E+00 20976   0.145E+01    0.187E+00
DAV:   3    -0.406327885200E+03    0.16476E+00   -0.80649E-01 21280   0.188E+01    0.674E-01
DAV:   4    -0.406332614561E+03   -0.47294E-02   -0.18862E-01 21232   0.318E+00    0.363E-01
DAV:   5    -0.406333490304E+03   -0.87574E-03   -0.26641E-02 21376   0.258E+00    0.208E-01
DAV:   6    -0.406333467585E+03    0.22719E-04   -0.71000E-03 19192   0.991E-01    0.876E-02
DAV:   7    -0.406333280856E+03    0.18673E-03   -0.28680E-03 19584   0.642E-01    0.548E-02
DAV:   8    -0.406333254668E+03    0.26189E-04   -0.73040E-04 14696   0.327E-01    0.305E-02
DAV:   9    -0.406333218482E+03    0.36186E-04   -0.21053E-04 12200   0.231E-01    0.124E-02
DAV:  10    -0.406333223173E+03   -0.46915E-05   -0.10364E-04 11880   0.163E-01
   1 F= -.40633322E+03 E0= -.40631470E+03  d E =-.370368E-01
```

### The Fermi surface

Counting the electrons on the fine mesh at 300 K puts the Fermi level −36 meV from VASP's. The sheets are:

| Band | Share of the zone filled | States per eV and cell | Speed (10⁶ m/s) | Width (eV) |
| --- | --- | --- | --- | --- |
| 106 | 0.549 | 1.61 | 0.51 | 1.63 |
| 107 | 0.288 | 1.09 | 0.76 | 1.17 |
| 108 | 0.104 | 1.11 | 0.35 | 0.82 |
| 109 | 0.059 | 0.752 | 0.43 | 0.91 |

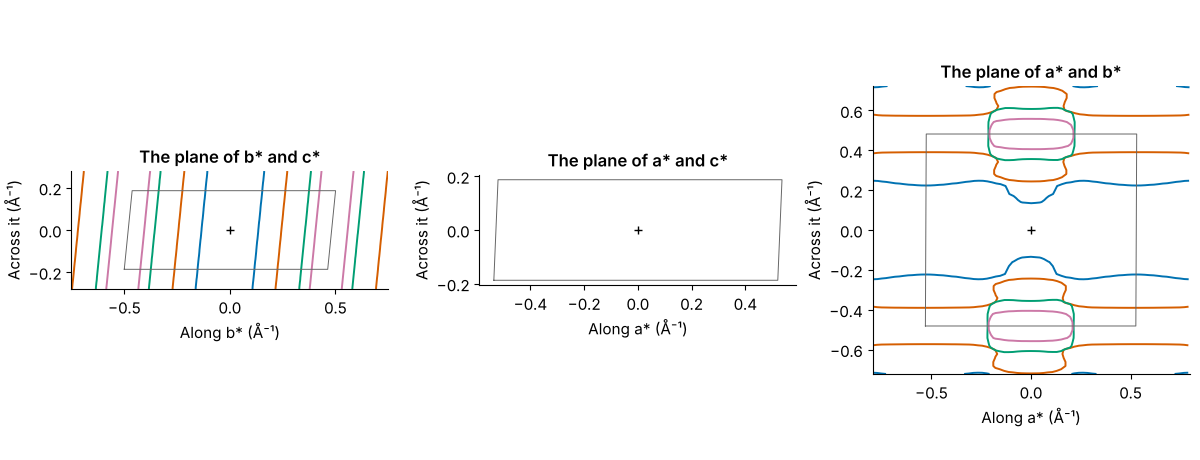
The Fermi surface of Sc5Sb2H21 (S11), cut by three planes through Γ, which the cross marks. The grey outline is one cell of the reciprocal lattice, whose a*, b* and c* lie along the Cartesian directions (1.00, 0.00, 0.04), (0.00, 0.99, 0.10) and (0.00, 0.00, 1.00). No sheet crosses a plane that is empty. Colours tell the bands apart.

### Conduction

With one time τ between collisions, σ/τ = e² ∑ vv (−∂f/∂E) over a unit volume. At 300 K, in 10¹⁹ S/(m s), it is:

```
    2.909     0.001    -0.010
    0.001    29.407     0.016
   -0.010     0.016     0.002
```

Each principal value gives a plasma energy ħ√(σ/τε₀). With one free path λ instead, σ/λ is the same sum with each term over its speed. In 10¹⁴ S/m² it is:

```
    0.981     0.001    -0.004
    0.001     4.106     0.002
   -0.004     0.002     0.001
```

4 bands cross the Fermi level, with 0.081 states per eV and atom and a root mean square speed of 0.54×10⁶ m/s. The unscreened plasma energies along the principal axes are 0.030, 1.2 and 3.8 eV. The product of the resistivity and the free path is 59×10⁻¹⁶ Ω m², the inverse of the mean σ/λ, which is for grains side by side.

| T (K) | Fermi level (meV) | States per eV and atom | σ/τ (S/(m s)) | σ/τ on the coarser mesh | S (μV/K) | S on the coarser mesh |
| --- | --- | --- | --- | --- | --- | --- |
| 300 | −36 | 0.0813 | 1.08×10²⁰ | 7.09×10¹⁹ | −4.1 | −6.8 |
| 600 | −41 | 0.0809 | 1.13×10²⁰ | 6.96×10¹⁹ | +4.5 | −9.7 |
| 900 | −52 | 0.0788 | 1.13×10²⁰ | 6.78×10¹⁹ | +9.5 | −9.5 |

### Limits

The crystal conducts over twenty times worse along (0.00, 0.00, 1.00) than across it, so band transport hardly applies that way. Two bands touch within 0.1 eV of the Fermi level. The Fourier series rounds that crossing, which tends to make the density of states too high and the speeds too low. A mesh twice as coarse, on the same density, changes the mean σ/τ by 34%, and a Fourier series smooths the places where bands cross. Spin–orbit coupling is left out. The time between collisions wasn't calculated, since that needs the coupling to phonons, so no resistivity is predicted. One time for all carriers often gives a metal's Seebeck coefficient the wrong sign.
